# Raman spectra of a single crystal: ZrBClO3, polymorph S1

The nominal charges in ZrBClO3 are Zr +4, B +3, Cl -1 and O -2.

The modes are from r²SCAN+rVV10, and the response to a field from r²SCAN, in our DFT code.

A single crystal shows a mode's Raman tensor entry by entry. With the laser polarised along i and the analyser along j, a line's area goes as the square of the entry ij, summed over a degenerate mode's partners, times (ν₀ − ν)⁴ (n + 1)/ν, as in a powder. So turning the crystal sorts the lines by symmetry. The tensors are those calculated for the Raman spectrum, in the Cartesian axes of the relaxed cell, and are printed in its log.

The largest area is that of the mode at 1368 cm⁻¹ (Ag) in the geometry yy, where the squared entry is 40.3705 Å⁴/amu. With that as 100, at 532 nm and 300 K, the areas are:

| cm⁻¹ | Symmetry | xx | yy | zz | yz | xz | xy |
| --- | --- | --- | --- | --- | --- | --- | --- |
| 100.7 | Ag | 22.7 | 9.6 | 0.2 | 0.0 | 0.0 | 0.0 |
| 101.6 | B2g | 0.0 | 0.0 | 0.0 | 0.0 | 15.0 | 0.0 |
| 110.6 | B3g | 0.0 | 0.0 | 0.0 | 9.6 | 0.0 | 0.0 |
| 111.8 | B1g | 0.0 | 0.0 | 0.0 | 0.0 | 0.0 | 2.0 |
| 123.0 | Ag | 4.1 | 19.4 | 20.3 | 0.0 | 0.0 | 0.0 |
| 141.5 | B2g | 0.0 | 0.0 | 0.0 | 0.0 | 0.3 | 0.0 |
| 159.9 | Ag | 0.9 | 2.1 | 34.8 | 0.0 | 0.0 | 0.0 |
| 166.1 | B3g | 0.0 | 0.0 | 0.0 | 0.1 | 0.0 | 0.0 |
| 169.7 | B2g | 0.0 | 0.0 | 0.0 | 0.0 | 22.1 | 0.0 |
| 183.3 | B1g | 0.0 | 0.0 | 0.0 | 0.0 | 0.0 | 0.3 |
| 213.1 | B2g | 0.0 | 0.0 | 0.0 | 0.0 | 32.2 | 0.0 |
| 215.6 | Ag | 8.7 | 1.4 | 10.5 | 0.0 | 0.0 | 0.0 |
| 216.0 | B3g | 0.0 | 0.0 | 0.0 | 3.8 | 0.0 | 0.0 |
| 229.2 | B1g | 0.0 | 0.0 | 0.0 | 0.0 | 0.0 | 7.1 |
| 259.1 | Ag | 7.8 | 78.2 | 53.7 | 0.0 | 0.0 | 0.0 |
| 260.3 | B2g | 0.0 | 0.0 | 0.0 | 0.0 | 1.9 | 0.0 |
| 268.1 | B2g | 0.0 | 0.0 | 0.0 | 0.0 | 0.5 | 0.0 |
| 270.0 | Ag | 19.1 | 0.9 | 3.9 | 0.0 | 0.0 | 0.0 |
| 291.4 | B1g | 0.0 | 0.0 | 0.0 | 0.0 | 0.0 | 0.0 |
| 304.2 | B3g | 0.0 | 0.0 | 0.0 | 5.0 | 0.0 | 0.0 |
| 357.9 | B1g | 0.0 | 0.0 | 0.0 | 0.0 | 0.0 | 14.7 |
| 363.4 | B3g | 0.0 | 0.0 | 0.0 | 33.9 | 0.0 | 0.0 |
| 428.2 | Ag | 0.1 | 10.2 | 1.4 | 0.0 | 0.0 | 0.0 |
| 465.4 | B2g | 0.0 | 0.0 | 0.0 | 0.0 | 0.2 | 0.0 |
| 608.3 | B1g | 0.0 | 0.0 | 0.0 | 0.0 | 0.0 | 0.2 |
| 609.7 | B3g | 0.0 | 0.0 | 0.0 | 0.1 | 0.0 | 0.0 |
| 650.7 | Ag | 1.3 | 0.2 | 16.9 | 0.0 | 0.0 | 0.0 |
| 667.2 | B2g | 0.0 | 0.0 | 0.0 | 0.0 | 2.5 | 0.0 |
| 735.5 | B2g | 0.0 | 0.0 | 0.0 | 0.0 | 6.6 | 0.0 |
| 736.2 | Ag | 5.3 | 42.5 | 33.6 | 0.0 | 0.0 | 0.0 |
| 1075.7 | B2g | 0.0 | 0.0 | 0.0 | 0.0 | 5.6 | 0.0 |
| 1086.9 | Ag | 12.0 | 1.4 | 16.4 | 0.0 | 0.0 | 0.0 |
| 1199.1 | B3g | 0.0 | 0.0 | 0.0 | 0.1 | 0.0 | 0.0 |
| 1204.2 | B1g | 0.0 | 0.0 | 0.0 | 0.0 | 0.0 | 13.2 |
| 1367.6 | Ag | 0.7 | 100.0 | 15.0 | 0.0 | 0.0 | 0.0 |
| 1509.6 | B2g | 0.0 | 0.0 | 0.0 | 0.0 | 0.0 | 0.0 |

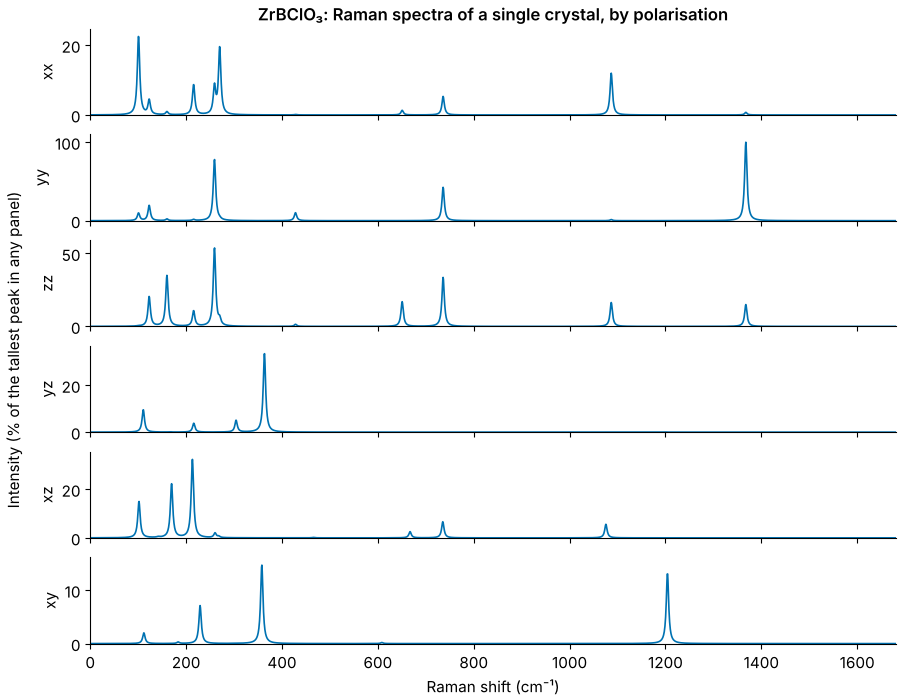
The Raman spectra of a single crystal of polymorph S1 of ZrBClO3 at 532 nm and 300 K, with resonance left out. Each panel's two letters are the Cartesian axes along which the incoming and the scattered light are polarised, and each has its own scale. Lines are drawn 6 cm⁻¹ wide.
